# Bound pairs of defects: Rb3SrCaCdCl9, polymorph F4

The nominal charges in Rb3SrCaCdCl9 are Rb +1, Sr +2, Ca +2, Cd +2 and Cl -1.

Defects of opposite charge attract, and two antisites that undo each other can sit side by side. So the cheapest neutral exchanges or pairs of vacancies were put in one cell and relaxed, the first on its chosen site and the second on the nearest site of its kind. A vacancy near its own interstitial wasn't tried. Such a pair may heal, but where it doesn't it can be much cheaper than the two apart. Such a cell is neutral, but its dipole still meets its images. That is taken away as for two point charges, of the size that the two have when apart, in the static permittivity, and half of it joins the error bar, taken at their nominal charges if those are larger.

The supercell of 60 atoms, the settings of VASP's r²SCAN+rVV10, the formation energy and the crystal's chemical potentials are those of the native point defects. There the perfect cell's energy was −675.9502 eV, and HSE06's band edges gave E_v = −2.502 eV and a gap of 5.49 eV.

## The Ca-on-Cd antisite with the Cd-on-Ca antisite

The two sites are 5.22 Å apart in the perfect crystal. VASP printed this energy after each step of the relaxation, in eV, and then these last iterations.

```
   1 F= -.67571364E+03 E0= -.67571364E+03  d E =-.697009E-14
   1 F= -.67595953E+03 E0= -.67595953E+03  d E =-.675960E+03
   2 F= -.67597184E+03 E0= -.67597184E+03  d E =-.675972E+03
   3 F= -.67597462E+03 E0= -.67597462E+03  d E =-.675975E+03
   4 F= -.67597549E+03 E0= -.67597549E+03  d E =-.675975E+03
   1 F= -.67597619E+03 E0= -.67597619E+03  d E =-.684279E-60
   1 F= -.67597719E+03 E0= -.67597719E+03  d E =-.654755E-60
   1 F= -.67596409E+03 E0= -.67596409E+03  d E =-.228377E-62
   1 F= -.67597884E+03 E0= -.67597884E+03  d E =-.460485E-62

       N       E                     dE             d eps       ncg     rms          rms(c)
...
DAV:   7    -0.675982312519E+03    0.96171E-02   -0.36916E-02   512   0.370E-01    0.393E-01
DAV:   8    -0.675980607357E+03    0.17052E-02   -0.55982E-03   512   0.218E-01    0.236E-01
DAV:   9    -0.675980055933E+03    0.55142E-03   -0.39690E-03   616   0.155E-01    0.143E-01
DAV:  10    -0.675978683785E+03    0.13721E-02   -0.22471E-03   576   0.274E-01    0.811E-02
DAV:  11    -0.675978832364E+03   -0.14858E-03   -0.32412E-03   488   0.119E-01    0.630E-02
DAV:  12    -0.675978844344E+03   -0.11980E-04   -0.34329E-04   344   0.384E-02
   1 F= -.67597884E+03 E0= -.67597884E+03  d E =-.460485E-62

  free  energy   TOTEN  =      -675.97884434 eV
  energy  without entropy=     -675.97884434  energy(sigma->0) =     -675.97884434
```

With the other k-point the same atoms gave this.

```
   1 F= -.67597033E+03 E0= -.67597033E+03  d E =-.386764E-13
```

Among the native defects, the two relaxed states gave these values.

| State | E_defect − E_perfect (eV) | Far atoms' constant (V) | E_corr (eV) | E_f against the pure elements, at E_F = 0 (eV) |
|---|---|---|---|---|
| Ca-on-Cd antisite at 0 | 8.786 | 0.000 | 0.000 | −4.18 |
| Cd-on-Ca antisite at 0 | −8.833 | 0.000 | 0.000 | 4.14 |

The pair's cell lies −675.9788 − (−675.9502) = −0.029 eV from the perfect one, and its largest force ended at 0.036 eV/Å. The relaxation and the second sampling of k took 17 min of wall time on 16 CPU cores. Far apart the two are cheapest at charges 0 and 0, where they cost (8.786) + (0.000) + (−8.833) + (0.000) = −0.047 eV, counting each one's difference and its correction. Their binding energy is −0.047 − (−0.029) = −0.02 ± 0.01 eV, where a positive value means that they attract. The error bar covers the k-points, the corrections and the three relaxations, and leaves out strain between images and the functional. An exchange adds and removes nothing, so the pair costs −0.03 eV under any conditions.

## The Ca-on-Sr antisite with the Sr-on-Ca antisite

The two sites are 5.31 Å apart in the perfect crystal. VASP printed this energy after each step of the relaxation, in eV, and then these last iterations.

```
   1 F= -.67544532E+03 E0= -.67544532E+03  d E =-.356981E-65
   1 F= -.67585742E+03 E0= -.67585742E+03  d E =-.675857E+03
   2 F= -.67590808E+03 E0= -.67590808E+03  d E =-.675908E+03
   3 F= -.67591742E+03 E0= -.67591742E+03  d E =-.675917E+03
   4 F= -.67592112E+03 E0= -.67592112E+03  d E =-.675921E+03
   1 F= -.67592298E+03 E0= -.67592298E+03  d E =-.299607E-52
   1 F= -.67590996E+03 E0= -.67590996E+03  d E =-.199542E-59
   1 F= -.67592314E+03 E0= -.67592314E+03  d E =-.637176E-13

       N       E                     dE             d eps       ncg     rms          rms(c)
...
DAV:   8    -0.675923850611E+03    0.89886E-02   -0.31392E-02   512   0.580E-01    0.341E-01
DAV:   9    -0.675924435093E+03   -0.58448E-03   -0.11308E-02   560   0.182E-01    0.236E-01
DAV:  10    -0.675923718856E+03    0.71624E-03   -0.78106E-04   480   0.135E-01    0.150E-01
DAV:  11    -0.675922861688E+03    0.85717E-03   -0.39521E-03   616   0.303E-01    0.121E-01
DAV:  12    -0.675923124946E+03   -0.26326E-03   -0.34484E-03   496   0.103E-01    0.785E-02
DAV:  13    -0.675923139625E+03   -0.14679E-04   -0.22139E-04   304   0.292E-02
   1 F= -.67592314E+03 E0= -.67592314E+03  d E =-.637176E-13

  free  energy   TOTEN  =      -675.92313963 eV
  energy  without entropy=     -675.92313963  energy(sigma->0) =     -675.92313963
```

With the other k-point the same atoms gave this.

```
   1 F= -.67591409E+03 E0= -.67591409E+03  d E =-.110973E-12
```

Among the native defects, the two relaxed states gave these values.

| State | E_defect − E_perfect (eV) | Far atoms' constant (V) | E_corr (eV) | E_f against the pure elements, at E_F = 0 (eV) |
|---|---|---|---|---|
| Ca-on-Sr antisite at 0 | 8.054 | 0.000 | 0.000 | −0.03 |
| Sr-on-Ca antisite at 0 | −8.045 | 0.000 | 0.000 | 0.04 |

The pair's cell lies −675.9231 − (−675.9502) = 0.027 eV from the perfect one, and its largest force ended at 0.023 eV/Å. The relaxation and the second sampling of k took 14 min of wall time on 16 CPU cores. Far apart the two are cheapest at charges 0 and 0, where they cost (8.054) + (0.000) + (−8.045) + (0.000) = 0.009 eV, counting each one's difference and its correction. Their binding energy is 0.009 − (0.027) = −0.02 ± 0.01 eV, where a positive value means that they attract. The error bar covers the k-points, the corrections and the three relaxations, and leaves out strain between images and the functional. An exchange adds and removes nothing, so the pair costs 0.03 eV under any conditions.

## The Cd-on-Sr antisite with the Sr-on-Cd antisite

The two sites are 5.20 Å apart in the perfect crystal. VASP printed this energy after each step of the relaxation, in eV, and then these last iterations.

```
   1 F= -.67451662E+03 E0= -.67451662E+03  d E =-.192016E-50
   1 F= -.67586158E+03 E0= -.67586158E+03  d E =-.675862E+03
   2 F= -.67590808E+03 E0= -.67590808E+03  d E =-.675908E+03
   3 F= -.67591682E+03 E0= -.67591682E+03  d E =-.675917E+03
   4 F= -.67592098E+03 E0= -.67592098E+03  d E =-.675921E+03
   5 F= -.67592152E+03 E0= -.67592152E+03  d E =-.675922E+03
   1 F= -.67592269E+03 E0= -.67592269E+03  d E =-.218118E-61

       N       E                     dE             d eps       ncg     rms          rms(c)
...
DAV:   2    -0.675961445247E+03    0.14219E+00   -0.38678E-01   500   0.138E+00    0.139E+00
DAV:   3    -0.675922568550E+03    0.38877E-01   -0.16748E-01   512   0.820E-01    0.535E-01
DAV:   4    -0.675923191317E+03   -0.62277E-03   -0.36306E-02   520   0.384E-01    0.482E-01
DAV:   5    -0.675923093750E+03    0.97567E-04   -0.30844E-03   600   0.120E-01    0.184E-01
DAV:   6    -0.675922783048E+03    0.31070E-03   -0.49272E-04   400   0.615E-02    0.662E-02
DAV:   7    -0.675922689256E+03    0.93792E-04   -0.27103E-04   296   0.521E-02
   1 F= -.67592269E+03 E0= -.67592269E+03  d E =-.218118E-61

  free  energy   TOTEN  =      -675.92268926 eV
  energy  without entropy=     -675.92268926  energy(sigma->0) =     -675.92268926
```

With the other k-point the same atoms gave this.

```
   1 F= -.67591352E+03 E0= -.67591352E+03  d E =-.119166E-25
```

Among the native defects, the two relaxed states gave these values.

| State | E_defect − E_perfect (eV) | Far atoms' constant (V) | E_corr (eV) | E_f against the pure elements, at E_F = 0 (eV) |
|---|---|---|---|---|
| Cd-on-Sr antisite at 0 | −0.735 | 0.000 | 0.000 | 4.15 |
| Sr-on-Cd antisite at 0 | 0.759 | 0.000 | 0.000 | −4.13 |

The pair's cell lies −675.9227 − (−675.9502) = 0.028 eV from the perfect one, and its largest force ended at 0.026 eV/Å. The relaxation and the second sampling of k took 21 min of wall time on 16 CPU cores. Far apart the two are cheapest at charges 0 and 0, where they cost (−0.735) + (0.000) + (0.759) + (0.000) = 0.025 eV, counting each one's difference and its correction. Their binding energy is 0.025 − (0.028) = 0.00 ± 0.02 eV, where a positive value means that they attract. The error bar covers the k-points, the corrections and the three relaxations, and leaves out strain between images and the functional. An exchange adds and removes nothing, so the pair costs 0.03 eV under any conditions.

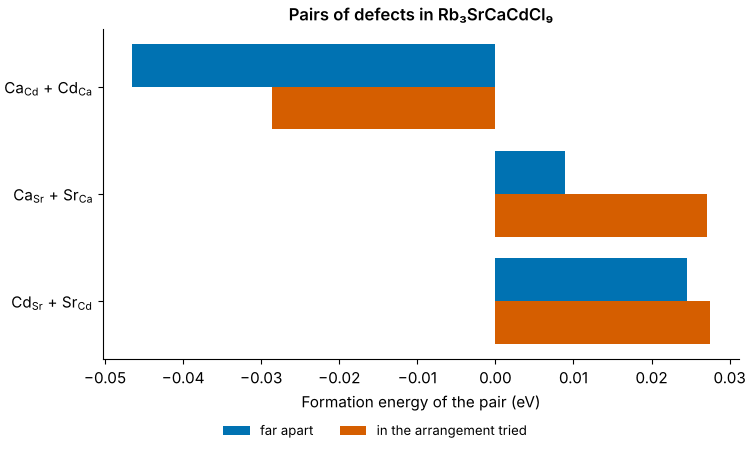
Each neutral pair's formation energy with its two defects far apart, and with the second on the nearest site of its kind to the first one's chosen site, which needn't be the closest pair in the crystal. The difference is their binding energy. A subscript is the site.

One arrangement of each pair was tried: the first defect on its chosen site, and the second on the nearest to that, which needn't be its own best. Another may bind more strongly.
